# Photoelasticity: Tl2GaRhF6, polymorph S1

The nominal charges in Tl2GaRhF6 are Tl +1, Ga +1, Rh +3 and F -1.

The modes are from r²SCAN+rVV10, and the response to a field from r²SCAN, in our DFT code.

A strain changes the refractive indices. The photoelastic tensor p is the slope of the inverse of ε∞ against the strain.

The relaxed cell was strained in each of the six ways, in both senses, with the atoms held at their fractional places. The stress in GPa, positive in tension, and the forces in eV/Å are from r²SCAN+rVV10 on a mesh of 6×4×3 k-points. ε∞ is from r²SCAN on a mesh of 5×3×3. That was only the starting mesh: at a gap of 0.97 eV our DFT code was left to choose the final one, which needn't settle ε∞ itself, and a finer start needn't end on a finer mesh. Shears are engineering strains, and tensors are listed as xx, yy, zz, yz, xz and xy. Our DFT code returned:

```
strain xx +1%
stress 1.4894 0.6088 0.5479 -0.0730 -0.0585 0.1915
ε∞ 5.771545 3.601563 3.530455 -0.245052 -0.041885 0.198562
F1 -0.05183 0.05588 0.01431
F2 0.05183 -0.05588 -0.01431
F3 0.09458 -0.01017 0.00249
F4 -0.09458 0.01017 -0.00249
F5 0.00528 0.00151 -0.04733
F6 -0.00528 -0.00151 0.04733
F7 -0.00491 -0.02634 -0.02856
F8 0.00491 0.02634 0.02856
F9 -0.16721 -0.05623 -0.03644
F10 0.16721 0.05623 0.03644
F11 0.13195 0.02107 -0.03944
F12 -0.13195 -0.02107 0.03944
F13 -0.05989 0.05543 0.01339
F14 0.05989 -0.05543 -0.01339
F15 0.12014 -0.03921 0.03303
F16 -0.12014 0.03921 -0.03303
F17 0.01120 0.00881 -0.04861
F18 -0.01120 -0.00881 0.04861
F19 -0.06111 -0.02904 0.03103
F20 0.06111 0.02904 -0.03103
F21 -0.17773 -0.07107 -0.02473
F22 0.17773 0.07107 0.02473
F23 0.01125 -0.02416 -0.02294
F24 -0.01125 0.02416 0.02294
Ga1 0.00000 0.00000 0.00000
Ga2 0.00000 0.00000 0.00000
Ga3 0.00000 0.00000 0.00000
Ga4 0.00000 0.00000 0.00000
Rh1 0.03828 0.04893 -0.03148
Rh2 -0.03828 -0.04893 0.03148
Rh3 0.12254 0.08274 -0.05343
Rh4 -0.12254 -0.08274 0.05343
Tl1 0.01717 0.00692 -0.01923
Tl2 -0.01717 -0.00692 0.01923
Tl3 0.02497 0.01978 0.02360
Tl4 0.02822 0.01716 -0.00922
Tl5 -0.01819 -0.00598 -0.03470
Tl6 0.01819 0.00598 0.03470
Tl7 -0.02497 -0.01978 -0.02360
Tl8 -0.02822 -0.01716 0.00922

strain xx -1%
stress -1.6250 -0.6688 -0.5919 0.0851 0.0685 -0.2197
ε∞ 5.656350 3.629766 3.556952 -0.243836 -0.030581 0.190265
F1 0.05406 -0.05994 -0.01539
F2 -0.05406 0.05994 0.01539
F3 -0.09908 0.01055 -0.00229
F4 0.09908 -0.01055 0.00229
F5 -0.00533 -0.00060 0.04961
F6 0.00533 0.00060 -0.04961
F7 0.00387 0.02641 0.02860
F8 -0.00387 -0.02641 -0.02860
F9 0.18142 0.06336 0.03902
F10 -0.18142 -0.06336 -0.03902
F11 -0.14409 -0.02571 0.04508
F12 0.14409 0.02571 -0.04508
F13 0.06310 -0.05803 -0.01494
F14 -0.06310 0.05803 0.01494
F15 -0.13295 0.04447 -0.03746
F16 0.13295 -0.04447 0.03746
F17 -0.01161 -0.00865 0.04972
F18 0.01161 0.00865 -0.04972
F19 0.06213 0.03086 -0.03273
F20 -0.06213 -0.03086 0.03273
F21 0.19340 0.07914 0.02736
F22 -0.19340 -0.07914 -0.02736
F23 -0.01350 0.02337 0.02195
F24 0.01350 -0.02337 -0.02195
Ga1 0.00000 0.00000 0.00000
Ga2 0.00000 0.00000 0.00000
Ga3 0.00000 0.00000 0.00000
Ga4 0.00000 0.00000 0.00000
Rh1 -0.04621 -0.05248 0.03352
Rh2 0.04621 0.05248 -0.03352
Rh3 -0.13744 -0.09098 0.06105
Rh4 0.13744 0.09098 -0.06105
Tl1 -0.01749 -0.00757 0.02015
Tl2 0.01749 0.00757 -0.02015
Tl3 -0.02731 -0.02054 -0.02412
Tl4 -0.03303 -0.01829 0.00904
Tl5 0.01970 0.00711 0.03619
Tl6 -0.01970 -0.00711 -0.03619
Tl7 0.02731 0.02054 0.02412
Tl8 0.03303 0.01829 -0.00904

strain yy +1%
stress 0.6144 1.3116 0.7939 0.0864 0.0379 -0.0146
ε∞ 5.701485 3.595054 3.530925 -0.242683 -0.033395 0.194637
F1 -0.04405 0.05342 -0.04901
F2 0.04405 -0.05342 0.04901
F3 0.05221 -0.06879 0.01186
F4 -0.05221 0.06879 -0.01186
F5 0.00919 0.08421 0.01661
F6 -0.00919 -0.08421 -0.01661
F7 -0.00810 -0.09520 -0.05992
F8 0.00810 0.09520 0.05992
F9 -0.06011 -0.04265 -0.02703
F10 0.06011 0.04265 0.02703
F11 0.06025 -0.00200 -0.00264
F12 -0.06025 0.00200 0.00264
F13 -0.04913 0.07812 -0.03699
F14 0.04913 -0.07812 0.03699
F15 0.01121 -0.00162 -0.03480
F16 -0.01121 0.00162 0.03480
F17 0.01306 0.09572 0.02350
F18 -0.01306 -0.09572 -0.02350
F19 -0.04014 -0.05100 0.02950
F20 0.04014 0.05100 -0.02950
F21 -0.06340 -0.07293 -0.00389
F22 0.06340 0.07293 0.00389
F23 -0.00439 -0.08714 -0.05165
F24 0.00439 0.08714 0.05165
Ga1 0.00000 0.00000 0.00000
Ga2 0.00000 0.00000 0.00000
Ga3 0.00000 0.00000 0.00000
Ga4 0.00000 0.00000 0.00000
Rh1 -0.03710 0.05241 0.00485
Rh2 0.03710 -0.05241 -0.00485
Rh3 -0.02248 0.01297 0.00815
Rh4 0.02248 -0.01297 -0.00815
Tl1 0.00022 -0.01343 0.00670
Tl2 -0.00022 0.01343 -0.00670
Tl3 0.02001 0.02446 0.03065
Tl4 -0.01682 -0.00114 -0.00208
Tl5 -0.00894 0.00774 -0.03279
Tl6 0.00894 -0.00774 0.03279
Tl7 -0.02001 -0.02446 -0.03065
Tl8 0.01682 0.00114 0.00208

strain yy -1%
stress -0.6627 -1.3983 -0.8607 -0.0912 -0.0434 0.0272
ε∞ 5.722853 3.637094 3.556537 -0.246253 -0.038968 0.194001
F1 0.05046 -0.06363 0.04945
F2 -0.05046 0.06363 -0.04945
F3 -0.05560 0.07533 -0.01501
F4 0.05560 -0.07533 0.01501
F5 -0.00964 -0.08719 -0.01839
F6 0.00964 0.08719 0.01839
F7 0.00824 0.09976 0.06367
F8 -0.00824 -0.09976 -0.06367
F9 0.06288 0.04376 0.02850
F10 -0.06288 -0.04376 -0.02850
F11 -0.06331 0.00343 0.00129
F12 0.06331 -0.00343 -0.00129
F13 0.05606 -0.08840 0.03599
F14 -0.05606 0.08840 -0.03599
F15 -0.01013 0.00027 0.04074
F16 0.01013 -0.00027 -0.04074
F17 -0.01342 -0.09763 -0.02768
F18 0.01342 0.09763 0.02768
F19 0.04337 0.05365 -0.03037
F20 -0.04337 -0.05365 0.03037
F21 0.06612 0.07582 0.00498
F22 -0.06612 -0.07582 -0.00498
F23 0.00571 0.08962 0.05606
F24 -0.00571 -0.08962 -0.05606
Ga1 0.00000 0.00000 0.00000
Ga2 0.00000 0.00000 0.00000
Ga3 0.00000 0.00000 0.00000
Ga4 0.00000 0.00000 0.00000
Rh1 0.03834 -0.05064 -0.00439
Rh2 -0.03834 0.05064 0.00439
Rh3 0.02535 -0.01252 -0.00610
Rh4 -0.02535 0.01252 0.00610
Tl1 0.00002 0.01510 -0.00612
Tl2 -0.00002 -0.01510 0.00612
Tl3 -0.02090 -0.02596 -0.03093
Tl4 0.01952 0.00212 0.00237
Tl5 0.00778 -0.00790 0.03498
Tl6 -0.00778 0.00790 -0.03498
Tl7 0.02090 0.02596 0.03093
Tl8 -0.01952 -0.00212 -0.00237

strain zz +1%
stress 0.5486 0.7905 1.5677 0.2138 0.0088 0.0368
ε∞ 5.696270 3.600292 3.523760 -0.239128 -0.044223 0.195167
F1 -0.00543 -0.06342 -0.11837
F2 0.00543 0.06342 0.11837
F3 0.03817 -0.02864 0.03551
F4 -0.03817 0.02864 -0.03551
F5 0.00761 0.09457 -0.05533
F6 -0.00761 -0.09457 0.05533
F7 -0.01538 -0.06202 -0.11772
F8 0.01538 0.06202 0.11772
F9 -0.04080 -0.00028 0.00122
F10 0.04080 0.00028 -0.00122
F11 0.05003 -0.01594 -0.04025
F12 -0.05003 0.01594 0.04025
F13 -0.02165 -0.04940 -0.09216
F14 0.02165 0.04940 0.09216
F15 0.02261 0.00875 0.02758
F16 -0.02261 -0.00875 -0.02758
F17 0.01677 0.10385 -0.03407
F18 -0.01677 -0.10385 0.03407
F19 -0.03784 -0.02898 0.07201
F20 0.03784 0.02898 -0.07201
F21 -0.03544 -0.01526 -0.01370
F22 0.03544 0.01526 0.01370
F23 0.00050 -0.05234 -0.10057
F24 -0.00050 0.05234 0.10057
Ga1 0.00000 0.00000 0.00000
Ga2 0.00000 0.00000 0.00000
Ga3 0.00000 0.00000 0.00000
Ga4 0.00000 0.00000 0.00000
Rh1 -0.04129 0.01081 -0.01650
Rh2 0.04129 -0.01081 0.01650
Rh3 -0.01276 -0.00966 -0.02915
Rh4 0.01276 0.00966 0.02915
Tl1 0.02768 0.00436 -0.01789
Tl2 -0.02768 -0.00436 0.01789
Tl3 0.00048 0.01217 0.00114
Tl4 -0.00371 0.00933 0.01606
Tl5 0.00231 0.00269 -0.02215
Tl6 -0.00231 -0.00269 0.02215
Tl7 -0.00048 -0.01217 -0.00114
Tl8 0.00371 -0.00933 -0.01606

strain zz -1%
stress -0.5912 -0.8644 -1.6917 -0.2378 -0.0068 -0.0409
ε∞ 5.727568 3.631220 3.564604 -0.250186 -0.027598 0.193430
F1 0.00599 0.07031 0.12871
F2 -0.00599 -0.07031 -0.12871
F3 -0.03839 0.03188 -0.03785
F4 0.03839 -0.03188 0.03785
F5 -0.00848 -0.10459 0.07205
F6 0.00848 0.10459 -0.07205
F7 0.01789 0.06803 0.12391
F8 -0.01789 -0.06803 -0.12391
F9 0.04227 -0.00137 -0.00551
F10 -0.04227 0.00137 0.00551
F11 -0.05196 0.01623 0.04119
F12 0.05196 -0.01623 -0.04119
F13 0.02350 0.05691 0.09877
F14 -0.02350 -0.05691 -0.09877
F15 -0.02299 -0.01064 -0.02863
F16 0.02299 0.01064 0.02863
F17 -0.01964 -0.11365 0.04639
F18 0.01964 0.11365 -0.04639
F19 0.04092 0.03174 -0.07652
F20 -0.04092 -0.03174 0.07652
F21 0.03530 0.01446 0.01520
F22 -0.03530 -0.01446 -0.01520
F23 -0.00029 0.05707 0.10570
F24 0.00029 -0.05707 -0.10570
Ga1 0.00000 0.00000 0.00000
Ga2 0.00000 0.00000 0.00000
Ga3 0.00000 0.00000 0.00000
Ga4 0.00000 0.00000 0.00000
Rh1 0.04276 -0.01252 0.01280
Rh2 -0.04276 0.01252 -0.01280
Rh3 0.01410 0.00906 0.02957
Rh4 -0.01410 -0.00906 -0.02957
Tl1 -0.02973 -0.00523 0.02010
Tl2 0.02973 0.00523 -0.02010
Tl3 0.00045 -0.01162 0.00013
Tl4 0.00514 -0.00903 -0.01920
Tl5 -0.00358 -0.00270 0.02285
Tl6 0.00358 0.00270 -0.02285
Tl7 -0.00045 0.01162 -0.00013
Tl8 -0.00514 0.00903 0.01920

strain yz +2%
stress -0.1813 0.1159 0.3860 1.2618 0.0557 0.0508
ε∞ 5.690539 3.616976 3.553331 -0.246160 -0.036476 0.197859
F1 -0.01622 -0.08613 -0.12929
F2 0.01622 0.08613 0.12929
F3 -0.05143 0.05389 -0.06090
F4 0.05143 -0.05389 0.06090
F5 0.00245 0.06310 0.18700
F6 -0.00245 -0.06310 -0.18700
F7 -0.03078 -0.11488 -0.10563
F8 0.03078 0.11488 0.10563
F9 -0.02163 -0.04966 0.00492
F10 0.02163 0.04966 -0.00492
F11 -0.02964 -0.00521 -0.00996
F12 0.02964 0.00521 0.00996
F13 -0.00856 -0.07380 -0.10486
F14 0.00856 0.07380 0.10486
F15 0.00140 -0.06182 0.03773
F16 -0.00140 0.06182 -0.03773
F17 0.00181 0.05526 0.18891
F18 -0.00181 -0.05526 -0.18891
F19 0.03519 0.06503 -0.06873
F20 -0.03519 -0.06503 0.06873
F21 -0.00472 0.00059 -0.01489
F22 0.00472 -0.00059 0.01489
F23 -0.00312 -0.10610 -0.11441
F24 0.00312 0.10610 0.11441
Ga1 0.00000 0.00000 0.00000
Ga2 0.00000 0.00000 0.00000
Ga3 0.00000 0.00000 0.00000
Ga4 0.00000 0.00000 0.00000
Rh1 0.02816 -0.05763 0.09442
Rh2 -0.02816 0.05763 -0.09442
Rh3 0.01143 -0.02318 0.03575
Rh4 -0.01143 0.02318 -0.03575
Tl1 0.00779 -0.01177 -0.00477
Tl2 -0.00779 0.01177 0.00477
Tl3 0.02844 0.00861 -0.01178
Tl4 0.04317 -0.01649 0.00504
Tl5 -0.01720 -0.03758 0.01215
Tl6 0.01720 0.03758 -0.01215
Tl7 -0.02844 -0.00861 0.01178
Tl8 -0.04317 0.01649 -0.00504

strain yz -2%
stress 0.1347 -0.2390 -0.5186 -1.2875 -0.0680 -0.0486
ε∞ 5.740870 3.615368 3.535621 -0.242847 -0.035431 0.190484
F1 0.01884 0.09717 0.15323
F2 -0.01884 -0.09717 -0.15323
F3 0.04630 -0.04592 0.05585
F4 -0.04630 0.04592 -0.05585
F5 -0.00569 -0.08203 -0.20148
F6 0.00569 0.08203 0.20148
F7 0.03576 0.12721 0.11926
F8 -0.03576 -0.12721 -0.11926
F9 0.02299 0.04816 -0.00669
F10 -0.02299 -0.04816 0.00669
F11 0.02418 0.00869 0.01113
F12 -0.02418 -0.00869 -0.01113
F13 0.01272 0.08547 0.12470
F14 -0.01272 -0.08547 -0.12470
F15 -0.00027 0.05501 -0.03233
F16 0.00027 -0.05501 0.03233
F17 -0.00504 -0.07417 -0.20458
F18 0.00504 0.07417 0.20458
F19 -0.02802 -0.05998 0.06271
F20 0.02802 0.05998 -0.06271
F21 0.00513 -0.00039 0.01273
F22 -0.00513 0.00039 -0.01273
F23 0.00400 0.11863 0.12951
F24 -0.00400 -0.11863 -0.12951
Ga1 0.00000 0.00000 0.00000
Ga2 0.00000 0.00000 0.00000
Ga3 0.00000 0.00000 0.00000
Ga4 0.00000 0.00000 0.00000
Rh1 -0.02010 0.05748 -0.09654
Rh2 0.02010 -0.05748 0.09654
Rh3 -0.00630 0.02630 -0.03679
Rh4 0.00630 -0.02630 0.03679
Tl1 -0.00798 0.01557 0.00391
Tl2 0.00798 -0.01557 -0.00391
Tl3 -0.03025 -0.01011 0.01245
Tl4 -0.03871 0.01380 -0.00522
Tl5 0.01667 0.03818 -0.00909
Tl6 -0.01667 -0.03818 0.00909
Tl7 0.03025 0.01011 -0.01245
Tl8 0.03871 -0.01380 0.00522

strain xz +2%
stress -0.1544 0.0588 -0.0106 0.0664 0.7622 -0.1287
ε∞ 5.675410 3.618222 3.529169 -0.240724 -0.022452 0.190726
F1 0.00933 -0.03177 -0.03130
F2 -0.00933 0.03177 0.03130
F3 0.00683 -0.03870 0.05479
F4 -0.00683 0.03870 -0.05479
F5 -0.04636 0.00908 0.01229
F6 0.04636 -0.00908 -0.01229
F7 -0.05881 -0.03216 -0.04634
F8 0.05881 0.03216 0.04634
F9 -0.05637 -0.02241 -0.05909
F10 0.05637 0.02241 0.05909
F11 -0.07906 -0.03488 0.08784
F12 0.07906 0.03488 -0.08784
F13 0.00506 -0.01088 -0.04021
F14 -0.00506 0.01088 0.04021
F15 0.05809 0.01736 0.01447
F16 -0.05809 -0.01736 -0.01447
F17 -0.04789 0.00532 0.03414
F18 0.04789 -0.00532 -0.03414
F19 0.05669 0.03340 -0.07311
F20 -0.05669 -0.03340 0.07311
F21 -0.03508 -0.01314 -0.04410
F22 0.03508 0.01314 0.04410
F23 -0.04503 0.00471 0.00363
F24 0.04503 -0.00471 -0.00363
Ga1 0.00000 0.00000 0.00000
Ga2 0.00000 0.00000 0.00000
Ga3 0.00000 0.00000 0.00000
Ga4 0.00000 0.00000 0.00000
Rh1 -0.09869 0.03216 -0.04476
Rh2 0.09869 -0.03216 0.04476
Rh3 -0.11021 -0.02600 0.01543
Rh4 0.11021 0.02600 -0.01543
Tl1 -0.02514 -0.00413 0.02660
Tl2 0.02514 0.00413 -0.02660
Tl3 0.01373 0.02166 -0.01673
Tl4 0.01195 0.02608 0.00493
Tl5 -0.01438 0.00943 0.02457
Tl6 0.01438 -0.00943 -0.02457
Tl7 -0.01373 -0.02166 0.01673
Tl8 -0.01195 -0.02608 -0.00493

strain xz -2%
stress 0.0993 -0.1035 -0.0420 -0.0571 -0.7576 0.1192
ε∞ 5.754479 3.614085 3.560394 -0.248592 -0.049776 0.197713
F1 -0.01102 0.03068 0.03064
F2 0.01102 -0.03068 -0.03064
F3 -0.01132 0.04035 -0.05660
F4 0.01132 -0.04035 0.05660
F5 0.04736 -0.00789 -0.00799
F6 -0.04736 0.00789 0.00799
F7 0.05768 0.03282 0.04785
F8 -0.05768 -0.03282 -0.04785
F9 0.06047 0.02452 0.05685
F10 -0.06047 -0.02452 -0.05685
F11 0.07027 0.03195 -0.08319
F12 -0.07027 -0.03195 0.08319
F13 -0.00587 0.01100 0.03860
F14 0.00587 -0.01100 -0.03860
F15 -0.06629 -0.01556 -0.01923
F16 0.06629 0.01556 0.01923
F17 0.04783 -0.00444 -0.03051
F18 -0.04783 0.00444 0.03051
F19 -0.05256 -0.02759 0.06752
F20 0.05256 0.02759 -0.06752
F21 0.03534 0.01440 0.04710
F22 -0.03534 -0.01440 -0.04710
F23 0.04635 -0.00452 -0.00145
F24 -0.04635 0.00452 0.00145
Ga1 0.00000 0.00000 0.00000
Ga2 0.00000 0.00000 0.00000
Ga3 0.00000 0.00000 0.00000
Ga4 0.00000 0.00000 0.00000
Rh1 0.09729 -0.03570 0.04021
Rh2 -0.09729 0.03570 -0.04021
Rh3 0.10875 0.02236 -0.01578
Rh4 -0.10875 -0.02236 0.01578
Tl1 0.02439 0.00192 -0.02550
Tl2 -0.02439 -0.00192 0.02550
Tl3 -0.01220 -0.02313 0.01941
Tl4 -0.00798 -0.02374 -0.00879
Tl5 0.01273 -0.00886 -0.02397
Tl6 -0.01273 0.00886 0.02397
Tl7 0.01220 0.02313 -0.01941
Tl8 0.00798 0.02374 0.00879

strain xy +2%
stress 0.3608 -0.0758 0.0528 0.0562 -0.1225 0.9461
ε∞ 5.779311 3.626808 3.548571 -0.246468 -0.043284 0.211729
F1 0.07951 -0.09472 -0.00678
F2 -0.07951 0.09472 0.00678
F3 -0.02381 0.09300 -0.03805
F4 0.02381 -0.09300 0.03805
F5 0.01540 0.02688 0.01027
F6 -0.01540 -0.02688 -0.01027
F7 -0.04366 -0.01521 -0.02858
F8 0.04366 0.01521 0.02858
F9 -0.12156 -0.08089 -0.02951
F10 0.12156 0.08089 0.02951
F11 0.04670 0.08572 -0.03738
F12 -0.04670 -0.08572 0.03738
F13 0.09201 -0.09716 -0.00944
F14 -0.09201 0.09716 0.00944
F15 -0.06565 0.01053 0.01156
F16 0.06565 -0.01053 -0.01156
F17 0.03141 0.02736 0.00799
F18 -0.03141 -0.02736 -0.00799
F19 -0.05198 -0.07115 0.02438
F20 0.05198 0.07115 -0.02438
F21 -0.13386 -0.09871 -0.00851
F22 0.13386 0.09871 0.00851
F23 -0.05756 -0.01380 -0.00443
F24 0.05756 0.01380 0.00443
Ga1 0.00000 0.00000 0.00000
Ga2 0.00000 0.00000 0.00000
Ga3 0.00000 0.00000 0.00000
Ga4 0.00000 0.00000 0.00000
Rh1 0.13019 -0.09745 -0.00778
Rh2 -0.13019 0.09745 0.00778
Rh3 0.13552 -0.01491 -0.02909
Rh4 -0.13552 0.01491 0.02909
Tl1 0.01058 0.00340 -0.01025
Tl2 -0.01058 -0.00340 0.01025
Tl3 0.01695 0.01920 0.01121
Tl4 -0.00248 -0.00359 0.02487
Tl5 0.00208 0.01229 -0.00934
Tl6 -0.00208 -0.01229 0.00934
Tl7 -0.01695 -0.01920 -0.01121
Tl8 0.00248 0.00359 -0.02487

strain xy -2%
stress -0.4609 0.0075 -0.1024 -0.0427 0.1252 -0.9534
ε∞ 5.654529 3.606753 3.539506 -0.242628 -0.029165 0.178326
F1 -0.07056 0.08095 0.00236
F2 0.07056 -0.08095 -0.00236
F3 0.01538 -0.09083 0.03561
F4 -0.01538 0.09083 -0.03561
F5 -0.01598 -0.02828 -0.00577
F6 0.01598 0.02828 0.00577
F7 0.04432 0.01830 0.02871
F8 -0.04432 -0.01830 -0.02871
F9 0.13757 0.08683 0.03336
F10 -0.13757 -0.08683 -0.03336
F11 -0.05570 -0.08745 0.03927
F12 0.05570 0.08745 -0.03927
F13 -0.08422 0.08435 0.00560
F14 0.08422 -0.08435 -0.00560
F15 0.05705 -0.00661 -0.01124
F16 -0.05705 0.00661 0.01124
F17 -0.03258 -0.02777 -0.00543
F18 0.03258 0.02777 0.00543
F19 0.05598 0.07638 -0.02887
F20 -0.05598 -0.07638 0.02887
F21 0.14994 0.10779 0.01116
F22 -0.14994 -0.10779 -0.01116
F23 0.05622 0.01632 0.00493
F24 -0.05622 -0.01632 -0.00493
Ga1 0.00000 0.00000 0.00000
Ga2 0.00000 0.00000 0.00000
Ga3 0.00000 0.00000 0.00000
Ga4 0.00000 0.00000 0.00000
Rh1 -0.13770 0.09440 0.01204
Rh2 0.13770 -0.09440 -0.01204
Rh3 -0.13944 0.01277 0.03418
Rh4 0.13944 -0.01277 -0.03418
Tl1 -0.01082 -0.00144 0.01068
Tl2 0.01082 0.00144 -0.01068
Tl3 -0.01659 -0.01956 -0.01126
Tl4 0.00902 0.00724 -0.02890
Tl5 -0.00040 -0.01369 0.01523
Tl6 0.00040 0.01369 -0.01523
Tl7 0.01659 0.01956 0.01126
Tl8 -0.00902 -0.00724 0.02890
```

For the strain xx, ε∞ xx has the slope (5.771545 − 5.656350)/0.02 = 5.7597. The slope of the inverse is −ε∞⁻¹ (slope) ε∞⁻¹. Here and for the indices, ε∞ is the unstrained one of the permittivity's run, from a mesh of 5×3×3, whose xx, yy, zz, yz, xz and xy are 5.7069, 3.6141, 3.5421, -0.2439, -0.0360, 0.1940. With the light's pairs xx, yy, zz, yz, xz and xy as rows and the strains as columns, and averaged over the symmetry, p with the atoms held is:

```
-0.176   0.033   0.049   0.039   0.060  -0.093
 0.112   0.162   0.115  -0.001  -0.010  -0.034
 0.108   0.102   0.159  -0.035   0.060  -0.017
 0.018   0.005  -0.027   0.004  -0.010   0.003
 0.026  -0.013   0.043   0.001  -0.032   0.014
-0.013  -0.010  -0.008  -0.011   0.003  -0.033
```

The strain's forces shift the atoms by the inverse of the force constants times those forces, and the Raman tensors turn the shifts into a further change of ε∞, 4π/V times their product. That adds:

```
 0.086   0.006  -0.003   0.038  -0.035   0.048
 0.134   0.104   0.094   0.001  -0.051   0.034
 0.085   0.055   0.067  -0.010   0.021   0.029
-0.012   0.022  -0.006   0.008   0.012  -0.018
-0.029  -0.003  -0.015  -0.006   0.014  -0.007
 0.026   0.000  -0.006  -0.021  -0.012   0.029
```

So the whole tensor is:

```
-0.089   0.039   0.046   0.078   0.025  -0.045
 0.246   0.266   0.209   0.000  -0.061   0.000
 0.193   0.157   0.226  -0.045   0.081   0.012
 0.006   0.027  -0.033   0.012   0.002  -0.015
-0.004  -0.017   0.028  -0.005  -0.018   0.007
 0.014  -0.010  -0.014  -0.032  -0.009  -0.004
```

The strain xx was repeated from a mesh of 7×4×4, which returned these values of ε∞ for its two senses:

```
5.771220 3.601495 3.530051 -0.244964 -0.042017 0.198519
5.656429 3.629940 3.556936 -0.243830 -0.030616 0.190237
```

Its largest entry is p₂₂ = 0.266. The tests of the frequencies move the ions' part by up to 0.0002, and the Raman tensors' error by up to 0.0066. That repeat moves its column by up to 0.0015. In quadrature, and rounded up, that is ±0.007. The cutoff and the size of the strains weren't tested.

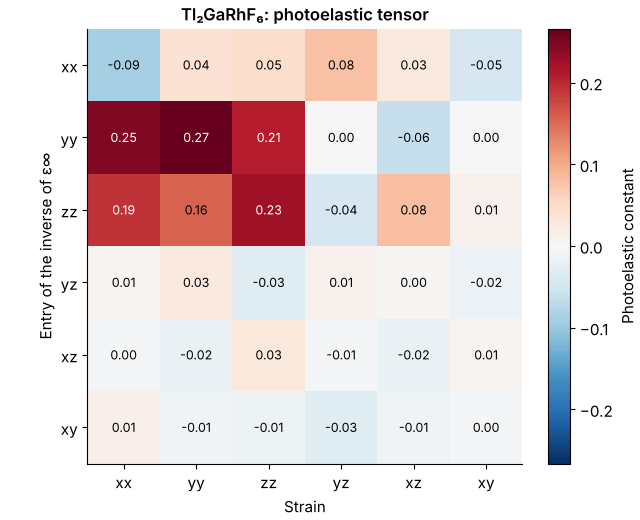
The photoelastic constants of polymorph S1 of Tl2GaRhF6, with the atoms free: the change of each entry of the inverse of ε∞ for each strain.

The same stresses and forces give the elastic constants in GPa, with the atoms free:

```
70.1  33.7  35.4  -0.9   1.1   3.3
33.7  70.2  53.7  -1.1   2.1  -0.9
35.4  53.7  95.1  12.6  -1.5  -0.9
-0.9  -1.1  12.6  31.3  -1.0  -1.2
 1.1   2.1  -1.5  -1.0  18.4   0.8
 3.3  -0.9  -0.9  -1.2   0.8  16.8
```

Their inverse gives the strains for a pressure of 1 GPa as -0.9211, -0.7676, -0.2816, 0.0692, 0.1185, 0.1242%. Through p, ε∞ then changes by -0.01334, 0.06493 and 0.04443 along x, y and z, and over 2n that is -0.00279, 0.01708 and 0.01180 in the index for each GPa.

Sound bends light in proportion to n⁶p²/ρv³. The density ρ is 7496 kg/m³, and the speed v of a compression along each axis, taken as √(C/ρ) with that axis's own constant, is 3059, 3060 and 3562 m/s. With the light's polarisation as rows and the sound's direction as columns, the figures in 10⁻¹⁵ s³/kg are:

```
 6.92   1.34   1.16
13.32  15.60   6.12
 7.74   5.08   6.72
```

That leaves out the coupling to shear waves along an axis of low symmetry.

The error bars are numerical, and rounded up. They leave out the functional's own error, which is usually the larger, and all effects of temperature.

These are this log's own runs. The modes and the unstrained crystal's tensors are from those of the earlier logs, whose wall times name their builds.

```
Our DFT code, r²SCAN+rVV10, the stress and forces of a strained cell: 40 atoms (P-1 at rest), 6×4×3 k-points, 500 eV, 8 s (median of 12 runs) on one NVIDIA H100 GPU
Our DFT code, r²SCAN, ε∞ of a strained cell: 40 atoms (P-1 at rest), 5×3×3 k-points, 500 eV, 5.9 min (median of 12 runs) on one NVIDIA H100 GPU; the unmoved cell's ε∞ took 7 s, but in a newer build
Our DFT code, r²SCAN, ε∞ of a strained cell, from a finer mesh: 40 atoms (P-1 at rest), 7×4×4 k-points, 500 eV, 9.1 min (median of 2 runs) on one NVIDIA H100 GPU
```
